# The vibrations of ThMn3Re2

ThMn3Re2 is treated as an alloy, with no charges. These are the harmonic vibrations of its low states, in the open learned potential PET-OMat (pet-omat-s v1.0.0), an open potential that learned PBE.

## S1, at 0.0 meV/atom

Harmonic phonons, in a supercell of 72 atoms: the mean frequency is 4.76 THz and the highest 10.45 THz.
At the few wave vectors tested for instability, no mode lies below 0.3i THz.
The zero-point energy is 29.5 meV/atom. The vibrational free energy is -29.4 meV/atom at 300 K and -349.9 at 900 K, with entropies of 4.31 and 7.53 k per atom.

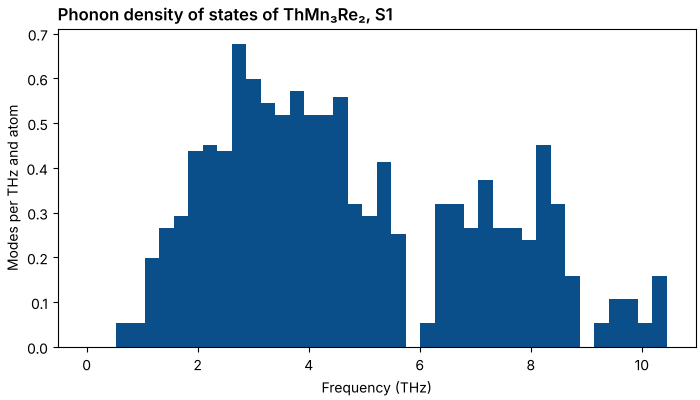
The harmonic phonon density of states of S1, from a supercell of 72 atoms in the learned potential. The mean frequency is 4.76 THz and the highest 10.45 THz.
